# The electronic properties of each polymorph of BeCr2Pt2F12

The nominal charges in BeCr2Pt2F12 are Be +2, Cr +3, Pt +2 and F -1. A search with a learned interatomic potential found its low states, of which a few were chosen to stand for the rest. The states were relaxed in DFT (VASP 6.6.1, r²SCAN+rVV10, PAW, a cutoff of 600 eV, no spin-orbit coupling and no U), keeping their symmetry. They were picked by the potential's energies, as the lowest states of the close polymorphs and of some unlike ones, with samples of the orderings, so some low states are left out. The relaxations used a coarser k-mesh than the final energies and bands. Spins started parallel, so other magnetic orders weren't tried here. A structure is given by its space group, its conventional cell in Å and degrees, and one atom of each site, with its Wyckoff position and fractional coordinates. Wave vectors and meshes refer to the primitive cell that was calculated, which isn't always the one printed. An atom's neighbours are those within 1.2 times the distance of its nearest, with each distance scaled by the two atoms' covalent radii, and any within the sum of those radii.

The states, with their space group (at a looser tolerance than in the listed structures), their energy in meV per atom above the lowest in DFT and in the learned potential, their volume in Å³/atom, and their r²SCAN+rVV10 gap in eV:
S10 (an ordered state), P1: 0.0, +2.4, 11.85, 0.20, spin-polarised
S1 (an ordered state), C2: +23.0, 0.0, 12.24, 1.59, spin-polarised
S2 (an ordered state), C2: +23.1, +0.2, 12.19, 1.59, spin-polarised
S3 (an ordered state), P1: +23.3, +0.4, 12.21, 1.58, spin-polarised
S4 (an ordered state), C2: +23.3, +0.4, 12.23, 1.59, spin-polarised
S5 (an ordered state), C2: +23.5, +0.9, 12.21, 1.58, spin-polarised
S6 (an ordered state), C2: +24.2, +1.5, 12.17, 1.59, spin-polarised
F1-1 (one ordering of polymorph F1), P1: +26.9, +2.1, 12.25, 1.60, spin-polarised
F1-4 (an ordering of polymorph F1), P1: +27.0, +2.8, 12.24, 1.61, spin-polarised
F1-15 (an ordering of polymorph F1), P1: +27.1, +13.8, 11.95, 0.25, spin-polarised
S24 (an ordered state), P1: +28.1, +3.5, 13.13, 1.32, spin-polarised
S25 (an ordered state), P1: +28.5, +3.9, 13.14, 1.29, spin-polarised
S38 (an ordered state), P1: +29.0, +5.8, 13.12, 1.40, spin-polarised
S196 (an ordered state), C2: +44.6, +19.7, 14.39, 0.50, spin-polarised
S299 (an ordered state), C2/c: +55.8, +25.2, 13.47, 2.10, spin-polarised
F1-SQS (a special quasirandom structure of polymorph F1), P1: +64.5, +39.5, 12.35, 1.30, spin-polarised

The polymorphs in DFT, with the static energy of the lowest state calculated for each, in meV per atom above the lowest of all and then against the competing mixture:
S10: 0.0, +47.8
S1: +23.0, +70.8
S2: +23.1, +70.9
S3: +23.3, +71.1
S4: +23.3, +71.1
S5: +23.5, +71.3
S6: +24.2, +72.0
F1: +26.9, +74.7
S24: +28.1, +75.9
S25: +28.5, +76.3
S38: +29.0, +76.8
S196: +44.6, +92.4
S299: +55.8, +103.6
In static DFT BeCr2Pt2F12 lies 47.8 meV/atom above BeF2, CrF3, PtF4 and Pt, which are DFT's lowest mixture of the solids that the potential put in a mixture at any temperature. With the potential's free energies shifted by DFT, the lowest polymorph with DFT and its free energy above the products in meV per atom are S10 at +48.1 at 100 K, S10 at +49.7 at 300 K, S10 at +51.0 at 450 K, S10 at +52.2 at 600 K and S10 at +72.2 at 900 K. On that basis, at 100, 300, 450 and 600 K BeCr2Pt2F12 is unstable, and would split into BeF2, CrF3, Pt and PtF4; at 900 K it is unstable, and would split into BeF2, Pt, PtF4 and CrF4 gas.

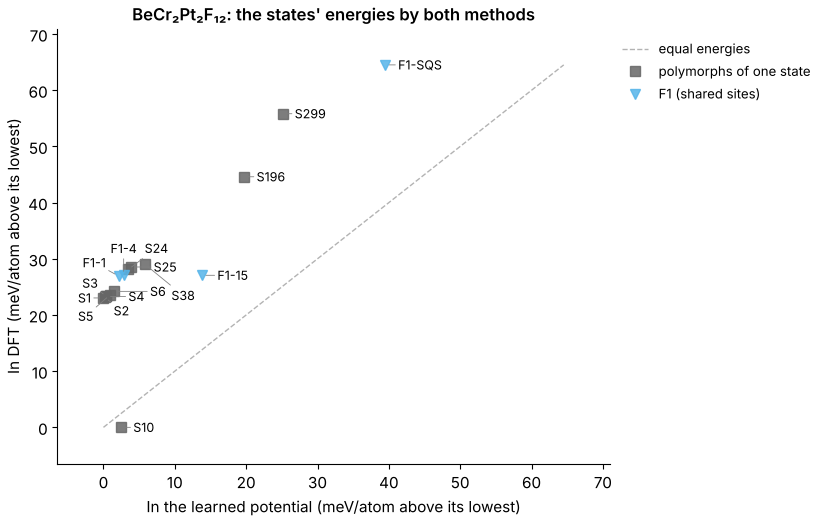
The static energies of the 16 states relaxed in r²SCAN+rVV10 against the learned potential's, by polymorph. DFT puts S10 lowest, and the potential's lowest of these, S1, 23.0 meV/atom above it. After a common shift the two differ by 7.1 meV/atom, as a root mean square.

## Each polymorph's properties

Each polymorph has its own properties, averaged over its own orderings and no others. An ordering's share is the potential's, for all the orderings that it stands for, times the Boltzmann factor of what DFT changes in the energy of its cell. Where one ordering's DFT energy is rough, its polymorph keeps the potential's shares, and DFT moves no weight. An error of 1 meV per atom in a large cell is several kT, so DFT's shares can fall on one ordering by chance, and the average under the potential's own shares follows in brackets. The spread is that over the orderings. The polymorphs' properties are for static structures, with no thermal expansion and no shift of the gap by vibrations.

Polymorph S1, which is taken as one ordered structure:
volume: 12.24 Å³/atom
r²SCAN+rVV10 gap: 1.591 eV
r²SCAN+rVV10 direct gap: 1.776 eV
net moment: 0.353 μB/atom
mean inverse hole mass: 0.10 per electron mass
mean inverse electron mass: 0.83 per electron mass

Polymorph S2, which is taken as one ordered structure:
volume: 12.19 Å³/atom
r²SCAN+rVV10 gap: 1.593 eV
r²SCAN+rVV10 direct gap: 1.782 eV
net moment: 0.353 μB/atom
mean inverse hole mass: 0.11 per electron mass
mean inverse electron mass: 0.84 per electron mass

Polymorph S3, which is taken as one ordered structure:
volume: 12.21 Å³/atom
r²SCAN+rVV10 gap: 1.579 eV
r²SCAN+rVV10 direct gap: 1.787 eV
net moment: 0.353 μB/atom
mean inverse hole mass: 0.11 per electron mass
mean inverse electron mass: 0.83 per electron mass

Polymorph S4, which is taken as one ordered structure:
volume: 12.23 Å³/atom
r²SCAN+rVV10 gap: 1.585 eV
r²SCAN+rVV10 direct gap: 1.774 eV
net moment: 0.353 μB/atom
mean inverse hole mass: 0.12 per electron mass
mean inverse electron mass: 0.82 per electron mass

Polymorph S5, which is taken as one ordered structure:
volume: 12.21 Å³/atom
r²SCAN+rVV10 gap: 1.583 eV
r²SCAN+rVV10 direct gap: 1.794 eV
net moment: 0.353 μB/atom
mean inverse hole mass: 0.12 per electron mass
mean inverse electron mass: 0.85 per electron mass

Polymorph S6, which is taken as one ordered structure:
volume: 12.17 Å³/atom
r²SCAN+rVV10 gap: 1.591 eV
r²SCAN+rVV10 direct gap: 1.805 eV
net moment: 0.353 μB/atom
mean inverse hole mass: 0.11 per electron mass
mean inverse electron mass: 0.82 per electron mass

Polymorph S24, which is taken as one ordered structure:
volume: 13.13 Å³/atom
r²SCAN+rVV10 gap: 1.323 eV
r²SCAN+rVV10 direct gap: 1.333 eV
net moment: 0.353 μB/atom
mean inverse hole mass: 0.69 per electron mass
mean inverse electron mass: 0.17 per electron mass

Polymorph S25, which is taken as one ordered structure:
volume: 13.14 Å³/atom
r²SCAN+rVV10 gap: 1.290 eV
r²SCAN+rVV10 direct gap: 1.304 eV
net moment: 0.353 μB/atom
mean inverse hole mass: 0.66 per electron mass
mean inverse electron mass: 0.17 per electron mass

Polymorph S38, which is taken as one ordered structure:
volume: 13.12 Å³/atom
r²SCAN+rVV10 gap: 1.399 eV
r²SCAN+rVV10 direct gap: 1.400 eV
net moment: 0.353 μB/atom
mean inverse hole mass: 0.75 per electron mass
mean inverse electron mass: 0.16 per electron mass

Polymorph S196, which is taken as one ordered structure:
volume: 14.39 Å³/atom
r²SCAN+rVV10 gap: 0.502 eV
r²SCAN+rVV10 direct gap: 0.503 eV
net moment: 0.353 μB/atom
mean inverse hole mass: 1.28 per electron mass
mean inverse electron mass: 0.82 per electron mass

Polymorph S299, which is taken as one ordered structure:
volume: 13.47 Å³/atom
r²SCAN+rVV10 gap: 2.104 eV
r²SCAN+rVV10 direct gap: 2.123 eV
net moment: 0.353 μB/atom
mean inverse hole mass: 0.12 per electron mass
mean inverse electron mass: 0.28 per electron mass

The mean density of states of polymorph F1 at 300 K, per eV and atom, every 0.2 eV from -8 eV, with each ordering's valence top or Fermi level at 0:
0.47 0.62 0.63 0.56 0.71 0.68 0.77 0.95 1.09 1.13 0.94 0.83 0.87 0.89 0.87 0.88 0.98 1.11 1.21 1.47 1.42 1.06 0.69 0.36 0.06 0.02 0.02 0.02 0.02 0.04 0.05 0.08 0.23 0.46 0.58 0.65 0.92 0.86 1.10 1.00 0.30 0.02 0.03 0.02 0.01 0.01 0.03 0.02 0.05 0.08 0.22 0.33 0.30 0.27 0.29 0.31 0.50 0.61 0.79 0.46 0.26 0.27 0.22 0.13 0.12 0.14 0.11 0.05 0.06 0.06 0.10 0.11 0.09 0.14 0.10 0.15 0.15 0.15 0.13 0.14 0.16 0.14 0.16 0.14 0.13 0.11 0.10 0.11 0.13 0.16 0.16 0.17 0.19 0.22 0.21 0.23 0.25 0.25 0.27 0.28 0.28 0.27

The mean density of states of polymorph F1 at 900 K, per eV and atom, every 0.2 eV from -8 eV, with each ordering's valence top or Fermi level at 0:
0.46 0.62 0.63 0.57 0.71 0.68 0.77 0.95 1.09 1.12 0.94 0.83 0.87 0.89 0.87 0.88 0.98 1.11 1.21 1.47 1.42 1.06 0.70 0.37 0.07 0.02 0.03 0.03 0.02 0.05 0.05 0.08 0.23 0.46 0.58 0.65 0.91 0.85 1.09 0.98 0.29 0.02 0.03 0.02 0.01 0.01 0.03 0.03 0.05 0.08 0.22 0.32 0.29 0.27 0.29 0.31 0.50 0.61 0.79 0.45 0.26 0.27 0.22 0.13 0.12 0.14 0.11 0.05 0.05 0.06 0.10 0.11 0.09 0.13 0.10 0.15 0.15 0.15 0.13 0.14 0.16 0.14 0.15 0.14 0.13 0.11 0.10 0.11 0.13 0.16 0.16 0.17 0.19 0.21 0.21 0.23 0.25 0.25 0.27 0.28 0.28 0.27

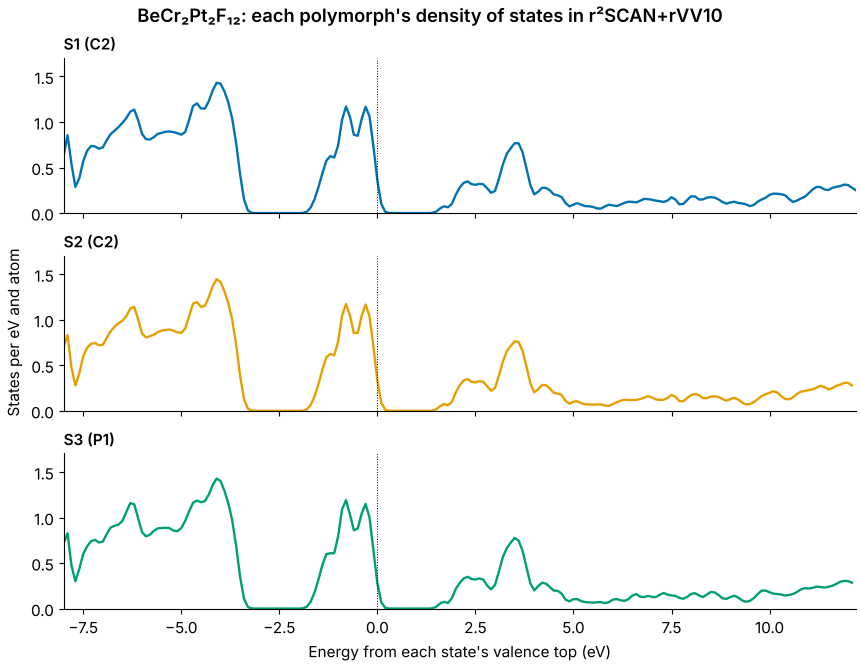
The density of states of S1, S2 and S3, the lowest 3 polymorphs in the potential at 300 K that have DFT. Each state's valence top is put at 0, and each is smeared by 0.1 eV.
